# The orderings of Sc2Ti3Si3H30 on framework F1

The nominal charges in Sc2Ti3Si3H30 are Sc +3, Ti +4, Si +4 and H -1. This lists ways in which its elements can be arranged on one framework, each relaxed, atoms and cell together. These energies come from a learned interatomic potential, not from DFT, and are for static structures at zero pressure.

Framework F1 was taken from state S1. In its cell of 38 atoms, Sc and Ti share sites, which gives 10 arrangements. With the shared sites taken as alike it has space group P1, and 1 symmetry operations map the cell on itself. Symmetry leaves 10 distinct ones, and all were relaxed.

The mean cell, in Å and degrees: a 4.477, b 5.476, c 17.197, α 87.6, β 82.9, γ 65.9
Its other atoms, in fractional coordinates:
Si 0.254 0.505 0.921
Si 0.688 0.021 0.738
Si 0.568 0.625 0.350
H 0.177 0.473 0.189
H 0.721 0.879 0.814
H 0.278 0.438 0.633
H 0.189 0.832 0.393
H 0.318 0.226 0.753
H 0.740 0.631 0.516
H 0.779 0.437 0.633
H 0.001 0.033 0.227
H 0.822 0.063 0.235
H 0.514 0.837 0.092
H 0.227 0.662 0.991
H 0.925 0.260 0.076
H 0.065 0.817 0.695
H 0.512 0.025 0.571
H 0.839 0.225 0.753
H 0.897 0.185 0.045
H 0.350 0.632 0.850
H 0.939 0.421 0.337
H 0.553 0.818 0.695
H 0.312 0.418 0.157
H 0.234 0.631 0.516
H 0.016 0.025 0.571
H 0.538 0.760 0.274
H 0.934 0.495 0.914
H 0.701 0.832 0.393
H 0.651 0.835 0.113
H 0.973 0.219 0.455
H 0.470 0.219 0.455
H 0.414 0.421 0.337
H 0.506 0.231 0.927
The shared sites:
1 0.625 0.328 0.544
2 0.893 0.735 0.604
3 0.086 0.516 0.429
4 0.166 0.139 0.659
5 0.357 0.921 0.483

Each line gives the elements on the shared sites in that order, the space group before relaxing if it isn't P1, the number of arrangements that symmetry makes the same as this one, the relaxed volume in Å³/atom, and the energy in meV per atom above the lowest state of Sc2Ti3Si3H30 that the search found. 

Ti Sc Ti Sc Ti, ×1, 10.04, +6.1
Ti Sc Sc Ti Ti, ×1, 10.07, +2.5
Sc Sc Ti Ti Ti, ×1, 10.08, +5.1
Ti Sc Ti Ti Sc, ×1, 10.05, +2.5
Sc Ti Ti Sc Ti, ×1, 10.06, 0.0
Sc Ti Sc Ti Ti, ×1, 10.09, +0.2
Ti Ti Sc Sc Ti, ×1, 10.00, +0.3
Ti Ti Ti Sc Sc, ×1, 10.05, +2.3
Ti Ti Sc Ti Sc, ×1, 10.08, +6.1
Sc Ti Ti Ti Sc, ×1, 10.09, +5.2

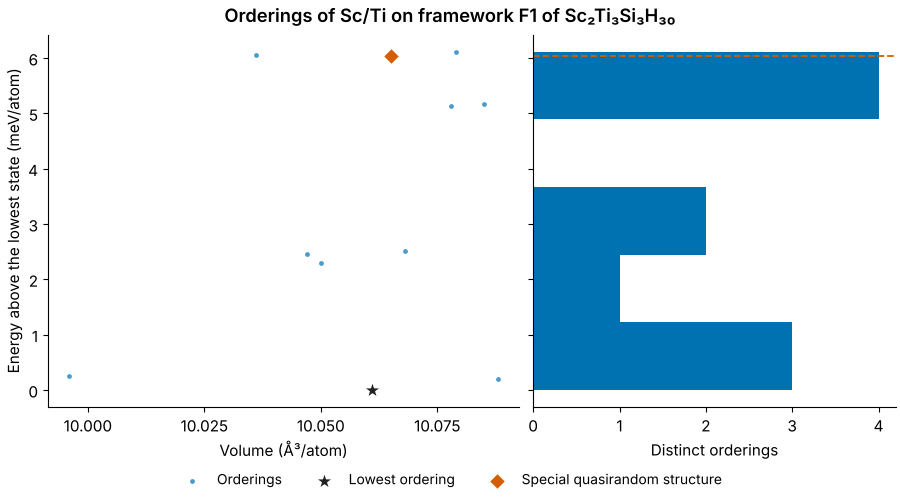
The 10 distinct orderings of Sc/Ti in the 38-atom cell of framework F1 lie from 0.0 to +6.1 meV/atom once relaxed. The special quasirandom structure lies at +6.0. The mean over all arrangements is +3.0.
